# Growing a film: the amorphous limit and substrates: Na8Li7Ga7Cu8Br30, polymorph S4

The nominal charges in Na8Li7Ga7Cu8Br30 are Na +1, Li +1, Ga +1, Cu +1 and Br -1.

Five copies of S1, of 120 atoms each, were melted in the learned potential at 1200 K, which is superheated and no melting point, and held there for 8 ps. Each liquid was relaxed as it stood, and also cooled from 900 to 240 K at 20.6 K/ps and then relaxed.

To melt it, the crystal was expanded and heated in steps. The slowest element's mean square displacement in each step, as the median of the five, and then in each held liquid over its second half:
```
1200 K  5.46 Å²
in the liquids: 9.6 8.9 8.8 10.9 10.7 Å²
```

Energies in meV/atom at 0 K. Strongest Bragg peak (S1 has 0.71; above 0.5 not counted as a glass). Share of the nominal anions bonded to another one.
```
melt  quench   E - E(S1)  V/V(S1)  Bragg peak  paired anions
   1  at once      +37.1     1.08        0.19           0.00
   2  at once      +45.6     1.08        0.19           0.00
   3  at once      +43.0     1.09        0.17           0.00
   4  at once      +50.5     1.11        0.20           0.00
   5  at once      +58.0     1.11        0.22           0.00
   1  cooled       +33.0     1.08        0.15           0.00
   2  cooled       +30.5     1.08        0.27           0.00
   3  cooled       +23.3     1.05        0.16           0.00
   4  cooled       +26.9     1.06        0.18           0.00
   5  cooled       +33.2     1.06        0.25           0.00
at once: 5 glasses, lowest +37.1, mean +46.8, standard deviation 7.9
cooled: 5 glasses, lowest +23.3, mean +29.4, standard deviation 4.2
```

The samples are small and were cooled in picoseconds, so a real amorphous film would lie lower, and the limit is an upper bound. The standard deviation is between melts, and leaves out the error of the potential. Only lattices were compared, with nothing calculated of the interface or of reactions at it. Matches in large cells often arise by chance.

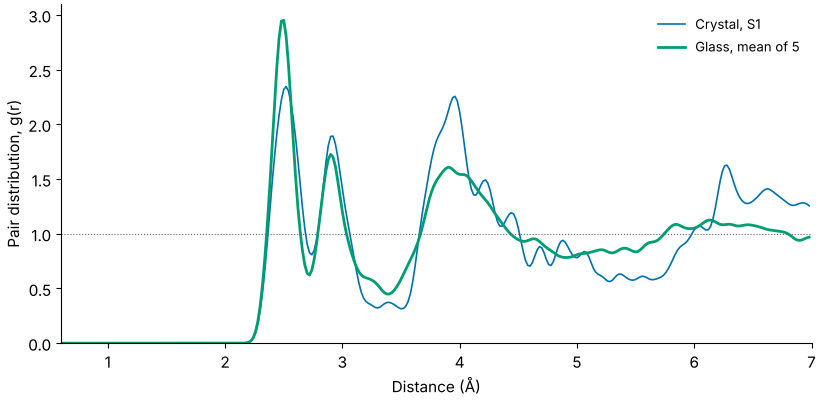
The pair distribution of all atoms in S1 and in the cooled glasses, broadened by 0.05 Å.

Each close polymorph's matches follow. Planes are indexed in the conventional cell on the first line, and a positive strain stretches the film.

```
S4: P1, a b c 10.605 12.448 13.138, angles 111.9 95.9 110.5, from DFT
substrates that match: 0 of 29
```

```
F1-3: P1, a b c 10.749 12.558 13.432, angles 112.6 96.8 112.4, from DFT
substrates that match: 0 of 29
```

```
S8: P1, a b c 10.659 12.459 13.202, angles 111.3 97.0 110.4, from DFT
substrates that match: 0 of 29
```

```
F1-10: P1, a b c 10.674 12.591 13.480, angles 113.0 96.6 111.8, from DFT
substrates that match: 0 of 29
```

```
F1: P1, a b c 10.736 12.590 13.314, angles 112.2 96.9 112.0, from DFT, at this ordering's positions with shared sites taken as one
substrates that match: 0 of 29
```

```
F1-18: P1, a b c 10.649 12.722 13.419, angles 113.5 96.0 112.4, from DFT
substrates that match: 0 of 29
```

```
S44: P1, a b c 10.625 13.109 13.236, angles 114.2 112.2 95.4, from DFT
substrates that match: 0 of 29
```

```
S26: P1, a b c 10.659 13.092 13.282, angles 113.5 113.2 95.3, from DFT
substrates that match: 0 of 29
```
